# The statistical mechanics of Fe3Si4Se12F

The nominal charges in Fe3Si4Se12F are Fe +3, Si +4, Se -2 and F -1. This works out the orderings within each of its polymorphs, which polymorph is lowest at each temperature, and whether it would split into other compounds. These energies come from a learned interatomic potential, not from DFT, and are for static structures at zero pressure. Heights are in meV per atom above the lowest state that the search found. A structure is given by its space group, its conventional cell in Å and degrees, and one atom of each site, with its Wyckoff position and fractional coordinates. Wave vectors and meshes refer to the primitive cell that was calculated, which isn't always the one printed. An atom's neighbours are those within 1.2 times the distance of its nearest, with each distance scaled by the two atoms' covalent radii, and any within the sum of those radii.

## Exchanges

The energy in eV to exchange two atoms and relax, from the cheapest to the dearest exchange tried:
In S1, in a cell of 40 atoms: F with Se, 1.15 to 2.63; Si with Fe, 0.65 to 2.06.
In S2, in a cell of 40 atoms: F with Se, 0.99 to 2.34; Si with Fe, 0.89 to 2.45.
In S3, in a cell of 40 atoms: F with Se, 1.02 to 2.38; Si with Fe, 0.65 to 1.79.
In S4, in a cell of 40 atoms: F with Se, 1.02 to 2.58; Si with Fe, 1.00 to 1.91.
In S5, in a cell of 40 atoms: F with Se, 1.17 to 2.20; Si with Fe, 0.66 to 2.08.
In S6, in a cell of 40 atoms: F with Se, 0.59 to 2.74; Si with Fe, 0.54 to 1.57.
In S10, in a cell of 40 atoms: F with Se, 0.81 to 2.74; Si with Fe, 0.43 to 1.53.
In S18, in a cell of 40 atoms: F with Se, 0.94 to 2.21; Si with Fe, 0.78 to 2.02.
In S21, in a cell of 40 atoms: F with Se, 0.53 to 2.37; Si with Fe, 0.39 to 2.00.
In S22, in a cell of 60 atoms: F with Se, 0.93 to 2.06; Si with Fe, 0.53 to 1.59.

## Framework F1

Framework F1 was taken from state S6. In its cell of 40 atoms, F and Se share sites and Si and Fe share sites, which gives 975975 arrangements. With the shared sites taken as alike it has space group Pm, and 4 symmetry operations map the cell on itself. 1741 distinct ones were relaxed. A lattice cluster expansion proposed most of them, by importance sampling, but every energy is the potential's own. In 1211 the atoms left the framework as they relaxed.

At 300 K, kT = 0.02585 eV. For F1, the 10 largest terms g exp(−ΔE/kT), with ΔE in eV for the cell of 40 atoms above its lowest ordering, and g the number of arrangements that an ordering stands for:
1 × exp(−0.0000/0.02585) = 1
1 × exp(−0.4378/0.02585) = 4.412e-08
2 × exp(−0.4971/0.02585) = 8.908e-09
2 × exp(−0.5398/0.02585) = 1.707e-09
2 × exp(−0.5692/0.02585) = 5.49e-10
2 × exp(−0.5869/0.02585) = 2.766e-10
4 × exp(−0.6136/0.02585) = 1.968e-10
2 × exp(−0.6292/0.02585) = 5.374e-11
2 × exp(−0.6728/0.02585) = 9.965e-12
4 × exp(−0.7370/0.02585) = 1.661e-12
The other 1731 orderings add 5.038e-13.
Z = 1, so F = −kT ln Z = 0.0000 eV for the cell, or 0.00 meV/atom. The mean ΔE is 0.0000 eV, so S = ln Z + ⟨ΔE⟩/kT = 0.000 + 0.000 = 0.000 k for the cell, against ln 975975 = 13.791 k for a random arrangement.

At 900 K, kT = 0.07756 eV. For F1, the 10 largest terms g exp(−ΔE/kT), with ΔE in eV for the cell of 40 atoms above its lowest ordering, and g the number of arrangements that an ordering stands for:
1 × exp(−0.0000/0.07756) = 1
1 × exp(−0.4378/0.07756) = 0.003533
2 × exp(−0.4971/0.07756) = 0.003291
2 × exp(−0.5398/0.07756) = 0.001897
4 × exp(−0.6136/0.07756) = 0.001466
2 × exp(−0.5692/0.07756) = 0.0013
2 × exp(−0.5869/0.07756) = 0.001034
2 × exp(−0.6292/0.07756) = 0.000599
2 × exp(−0.6728/0.07756) = 0.0003416
4 × exp(−0.7370/0.07756) = 0.0002984
The other 1731 orderings add 0.0002964.
Z = 1.014, so F = −kT ln Z = -0.0011 eV for the cell, or -0.03 meV/atom. The mean ΔE is 0.0074 eV, so S = ln Z + ⟨ΔE⟩/kT = 0.014 + 0.096 = 0.110 k for the cell, against ln 975975 = 13.791 k for a random arrangement.

For F1 against temperature: the mean energy and the free energy of the arrangements (meV/atom above the lowest state, without vibrations), their entropy and heat capacity (k per atom), the lowest ordering's share, and the Warren–Cowley parameters of nearest shared sites (F-Si, F-Fe, Si-Se, Fe-Se), which are negative where unlike neighbours are commoner than by chance. Where the atoms' sizes differ much, that shell can miss the longer bonds, and since the parameters are normalised by the overall composition they can then pass their usual bounds. An ordering's symmetry copies count as arrangements here. A random arrangement's entropy is 0.345 k per atom.
100 K: E +6.1, F +6.1, S 0.000, C 0.000, lowest 100%, α 0.05 1.00 -0.18 0.16
200 K: E +6.1, F +6.1, S 0.000, C 0.000, lowest 100%, α 0.05 1.00 -0.18 0.16
300 K: E +6.1, F +6.1, S 0.000, C 0.000, lowest 100%, α 0.05 1.00 -0.18 0.16
450 K: E +6.1, F +6.1, S 0.000, C 0.000, lowest 100%, α 0.05 1.00 -0.18 0.16
600 K: E +6.1, F +6.1, S 0.000, C 0.001, lowest 100%, α 0.05 1.00 -0.18 0.16
750 K: E +6.1, F +6.1, S 0.001, C 0.006, lowest 100%, α 0.05 1.00 -0.18 0.16
900 K: E +6.3, F +6.1, S 0.003, C 0.017, lowest 99%, α 0.05 0.99 -0.18 0.16
1050 K: E +6.6, F +6.0, S 0.007, C 0.034, lowest 96%, α 0.05 0.98 -0.18 0.16; 1.9% has left the framework
1200 K: E +7.2, F +5.9, S 0.012, C 0.055, lowest 92%, α 0.05 0.97 -0.18 0.16; 4.0% has left the framework
1500 K: E +9.2, F +5.3, S 0.030, C 0.102, lowest 80%, α 0.04 0.92 -0.18 0.16; 11% has left the framework
1800 K: E +12.4, F +4.3, S 0.052, C 0.149, lowest 63%, α 0.03 0.85 -0.17 0.16; 19% has left the framework; 2.1% rests on samples worth 7 independent ones

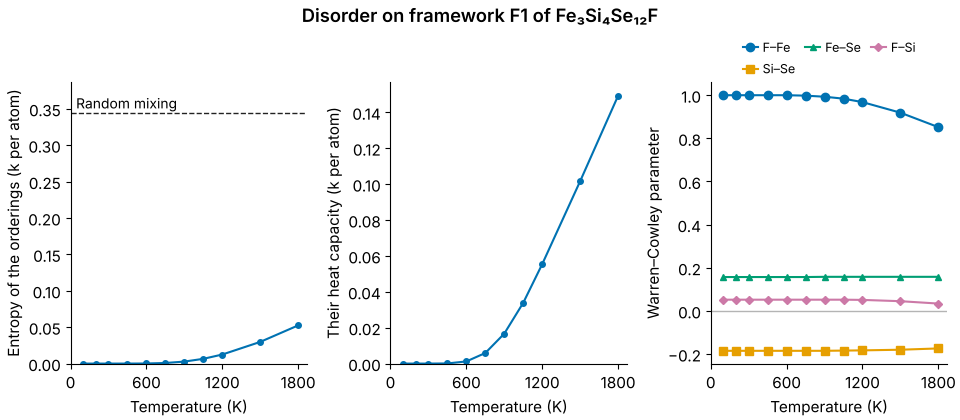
The orderings of framework F1 in equilibrium, without vibrations. Their entropy is 0.000 k per atom at 300 K and 0.003 at 900 K, against 0.345 for random mixing. A negative Warren–Cowley parameter means that unlike neighbours are commoner than by chance.

The lowest ordering of F1:
P1; a 3.482, b 6.072, c 22.235, α 85.9, β 90.0, γ 90.0
Fe 0.824 0.912 0.382
Fe 0.822 0.803 0.630
Fe 0.324 0.911 0.488
Si 0.822 0.553 0.043
Si 0.324 0.994 0.244
Si 0.822 0.818 0.928
Si 0.322 0.576 0.725
Se 0.821 0.925 0.024
Se 0.324 0.178 0.405
Se 0.822 0.434 0.782
Se 0.824 0.234 0.247
Se 0.323 0.492 0.627
Se 0.324 0.724 0.318
Se 0.322 0.951 0.870
Se 0.823 0.075 0.547
Se 0.322 0.419 0.101
Se 0.824 0.647 0.468
Se 0.322 0.946 0.703
Se 0.823 0.447 0.947
F 0.325 0.880 0.182
Fe has 5 Se at 2.36–2.58 Å; Si has 4 Se/F at 1.58–2.28 Å.
Volume 23.45 Å³/atom. Energy +6.1 meV/atom.

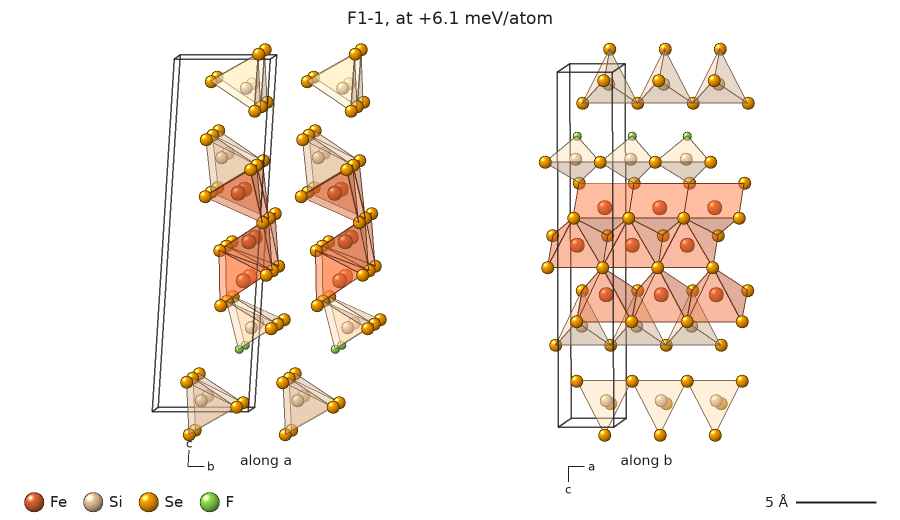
F1-1, at +6.1 meV/atom, seen along a (left) and along b (right), with its conventional cell outlined. Polyhedra are drawn round Fe and Si.

The special quasirandom structure of F1, relaxed:
P1; a 7.015, b 7.116, c 22.235, α 93.1, β 90.9, γ 117.9
Fe 0.113 0.022 0.368
Fe 0.303 0.450 0.047
Fe 0.238 0.181 0.634
Fe 0.304 0.991 0.245
Fe 0.567 0.452 0.721
Fe 0.892 0.058 0.498
Si 0.184 0.216 0.927
Si 0.378 0.053 0.495
Si 0.632 0.059 0.379
Si 0.819 0.469 0.040
Si 0.633 0.142 0.639
Si 0.803 0.944 0.249
Si 0.683 0.216 0.925
Si 0.097 0.520 0.723
Se 0.128 0.081 0.019
Se 0.754 0.814 0.408
Se 0.385 0.595 0.781
Se 0.446 0.744 0.252
Se 0.619 0.440 0.609
Se 0.467 0.241 0.331
Se 0.368 0.085 0.869
Se 0.562 0.898 0.558
Se 0.236 0.274 0.459
Se 0.395 0.056 0.713
Se 0.355 0.573 0.948
Se 0.266 0.219 0.176
Se 0.641 0.110 0.021
Se 0.269 0.816 0.411
Se 0.903 0.634 0.776
Se 0.960 0.751 0.284
Se 0.958 0.227 0.322
Se 0.873 0.092 0.867
Se 0.068 0.901 0.553
Se 0.105 0.603 0.104
Se 0.750 0.294 0.467
Se 0.928 0.158 0.693
Se 0.857 0.576 0.945
Se 0.890 0.035 0.155
F 0.640 0.531 0.071
F 0.148 0.606 0.657
Fe has 3 to 6 Se at 2.35–2.53 Å (uncounted ones from 2.21, among them F); Si has 4 or 5 Se/F at 1.60–2.51 Å; Se–Se contacts of 2.36 Å.
Volume 24.46 Å³/atom. Energy +82.3 meV/atom.

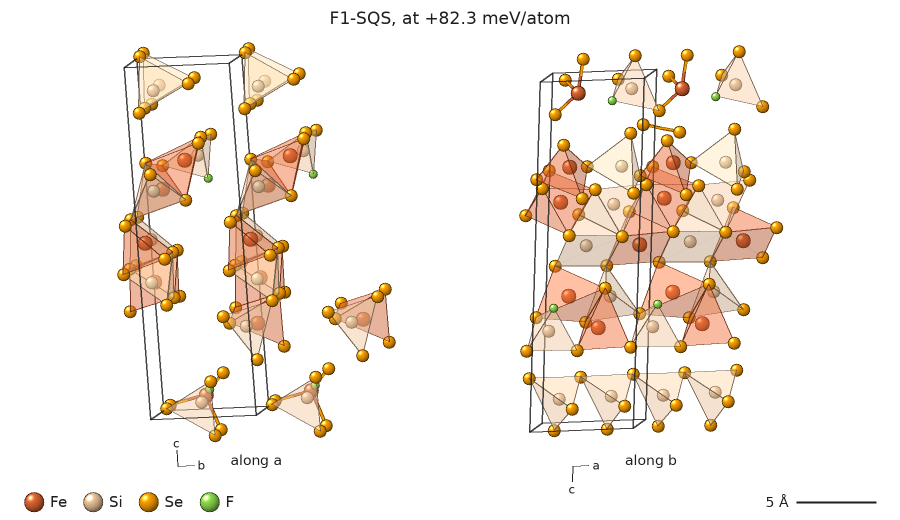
F1-SQS, at +82.3 meV/atom, seen along a (left) and along b (right), with its conventional cell outlined. Polyhedra are drawn round Fe and Si where four to nine neighbours enclose it.

## Framework F2

Framework F2 was taken from state S10. In its cell of 40 atoms, Si and Fe share sites, which gives 3003 arrangements. With the shared sites taken as alike it has space group Pm, and 4 symmetry operations map the cell on itself. Symmetry leaves 879 distinct ones, and all were relaxed. In 159 the atoms left the framework as they relaxed.

At 300 K, kT = 0.02585 eV. For F2, the 10 largest terms g exp(−ΔE/kT), with ΔE in eV for the cell of 40 atoms above its lowest ordering, and g the number of arrangements that an ordering stands for:
1 × exp(−0.0000/0.02585) = 1
1 × exp(−0.4470/0.02585) = 3.1e-08
2 × exp(−0.5162/0.02585) = 4.265e-09
1 × exp(−0.5690/0.02585) = 2.766e-10
2 × exp(−0.6233/0.02585) = 6.756e-11
4 × exp(−0.7581/0.02585) = 7.36e-13
4 × exp(−0.7648/0.02585) = 5.666e-13
4 × exp(−0.9780/0.02585) = 1.487e-16
4 × exp(−1.0022/0.02585) = 5.832e-17
4 × exp(−1.0129/0.02585) = 3.853e-17
The other 869 orderings add 0.
Z = 1, so F = −kT ln Z = 0.0000 eV for the cell, or 0.00 meV/atom. The mean ΔE is 0.0000 eV, so S = ln Z + ⟨ΔE⟩/kT = 0.000 + 0.000 = 0.000 k for the cell, against ln 3003 = 8.007 k for a random arrangement.

At 900 K, kT = 0.07756 eV. For F2, the 10 largest terms g exp(−ΔE/kT), with ΔE in eV for the cell of 40 atoms above its lowest ordering, and g the number of arrangements that an ordering stands for:
1 × exp(−0.0000/0.07756) = 1
1 × exp(−0.4470/0.07756) = 0.003141
2 × exp(−0.5162/0.07756) = 0.002574
1 × exp(−0.5690/0.07756) = 0.0006516
2 × exp(−0.6233/0.07756) = 0.0006465
4 × exp(−0.7581/0.07756) = 0.0002275
4 × exp(−0.7648/0.07756) = 0.0002085
4 × exp(−0.9780/0.07756) = 1.335e-05
4 × exp(−1.0022/0.07756) = 9.772e-06
4 × exp(−1.0129/0.07756) = 8.511e-06
The other 869 orderings add 2.237e-05.
Z = 1.008, so F = −kT ln Z = -0.0006 eV for the cell, or -0.01 meV/atom. The mean ΔE is 0.0039 eV, so S = ln Z + ⟨ΔE⟩/kT = 0.007 + 0.050 = 0.057 k for the cell, against ln 3003 = 8.007 k for a random arrangement.

For F2 against temperature: the mean energy and the free energy of the arrangements (meV/atom above the lowest state, without vibrations), their entropy and heat capacity (k per atom), the lowest ordering's share, and the Warren–Cowley parameters of nearest shared sites (Si-Fe), which are negative where unlike neighbours are commoner than by chance. Where the atoms' sizes differ much, that shell can miss the longer bonds, and since the parameters are normalised by the overall composition they can then pass their usual bounds. An ordering's symmetry copies count as arrangements here. A random arrangement's entropy is 0.200 k per atom.
100 K: E +7.1, F +7.1, S 0.000, C 0.000, lowest 100%, α 0.18
200 K: E +7.1, F +7.1, S 0.000, C 0.000, lowest 100%, α 0.18
300 K: E +7.1, F +7.1, S 0.000, C 0.000, lowest 100%, α 0.18
450 K: E +7.1, F +7.1, S 0.000, C 0.000, lowest 100%, α 0.18
600 K: E +7.1, F +7.1, S 0.000, C 0.001, lowest 100%, α 0.18
750 K: E +7.1, F +7.1, S 0.000, C 0.003, lowest 100%, α 0.18
900 K: E +7.2, F +7.1, S 0.001, C 0.009, lowest 99%, α 0.18
1050 K: E +7.4, F +7.1, S 0.003, C 0.018, lowest 98%, α 0.18
1200 K: E +7.7, F +7.0, S 0.007, C 0.030, lowest 96%, α 0.18; 1.3% has left the framework
1500 K: E +8.9, F +6.7, S 0.017, C 0.061, lowest 88%, α 0.16; 2.8% has left the framework
1800 K: E +10.8, F +6.1, S 0.030, C 0.090, lowest 77%, α 0.14; 4.3% has left the framework

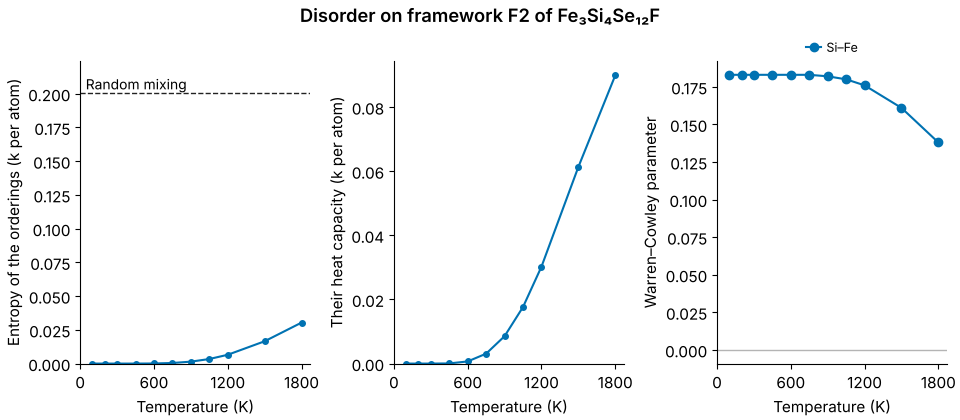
The orderings of framework F2 in equilibrium, without vibrations. Their entropy is 0.000 k per atom at 300 K and 0.001 at 900 K, against 0.200 for random mixing. A negative Warren–Cowley parameter means that unlike neighbours are commoner than by chance.

The lowest ordering of F2:
P1; a 3.510, b 6.034, c 22.275, α 84.7, β 89.9, γ 89.9
Fe 0.727 0.813 0.382
Fe 0.722 0.101 0.642
Fe 0.226 0.800 0.489
Si 0.728 0.486 0.044
Si 0.229 0.912 0.243
Si 0.728 0.766 0.930
Si 0.222 0.535 0.711
Se 0.725 0.861 0.026
Se 0.226 0.076 0.406
Se 0.721 0.398 0.770
Se 0.729 0.151 0.247
Se 0.223 0.405 0.619
Se 0.228 0.631 0.317
Se 0.228 0.903 0.871
Se 0.725 0.943 0.551
Se 0.228 0.346 0.101
Se 0.726 0.537 0.466
Se 0.222 0.911 0.709
Se 0.732 0.390 0.947
F 0.231 0.805 0.181
Fe has 5 Se at 2.33–2.57 Å; Si has 4 Se/F at 1.58–2.30 Å.
Volume 23.49 Å³/atom. Energy +7.1 meV/atom.

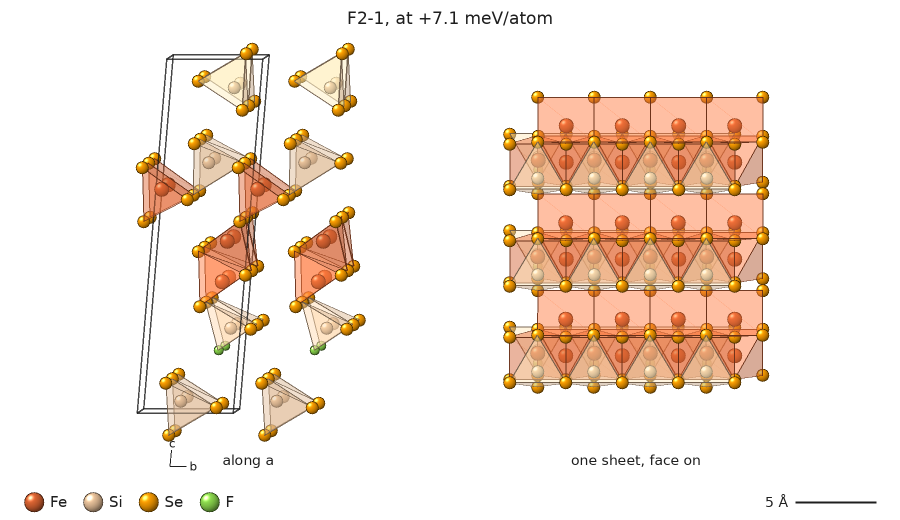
F2-1, at +7.1 meV/atom, seen along a (left) and as one sheet, face on (right), with its conventional cell outlined. Polyhedra are drawn round Fe and Si.

The special quasirandom structure of F2, relaxed:
P1; a 6.970, b 7.017, c 22.125, α 84.2, β 84.4, γ 60.7
Fe 0.976 0.243 0.614
Fe 0.122 0.393 0.958
Fe 0.285 0.569 0.352
Fe 0.720 0.514 0.495
Fe 0.246 0.994 0.496
Fe 0.322 0.111 0.292
Si 0.671 0.433 0.757
Si 0.973 0.245 0.073
Si 0.826 0.618 0.289
Si 0.476 0.741 0.619
Si 0.625 0.896 0.956
Si 0.797 0.082 0.361
Si 0.168 0.936 0.757
Si 0.472 0.744 0.073
Se 0.922 0.197 0.977
Se 0.112 0.857 0.592
Se 0.148 0.448 0.234
Se 0.300 0.568 0.755
Se 0.892 0.680 0.384
Se 0.806 0.584 0.681
Se 0.648 0.422 0.131
Se 0.883 0.150 0.450
Se 0.940 0.725 0.899
Se 0.107 0.377 0.526
Se 0.643 0.417 0.295
Se 0.164 0.431 0.062
Se 0.431 0.706 0.975
Se 0.587 0.381 0.591
Se 0.637 0.917 0.228
Se 0.800 0.068 0.749
Se 0.420 0.181 0.386
Se 0.321 0.069 0.681
Se 0.149 0.920 0.131
Se 0.385 0.668 0.440
Se 0.455 0.211 0.900
Se 0.614 0.878 0.538
Se 0.112 0.922 0.296
Se 0.664 0.930 0.056
F 0.736 0.477 0.818
F 0.216 0.997 0.818
Fe has 4 or 5 Se at 2.35–2.62 Å; Si has 4 or 5 Se/F at 1.58–2.57 Å.
Volume 23.43 Å³/atom. Energy +59.8 meV/atom.

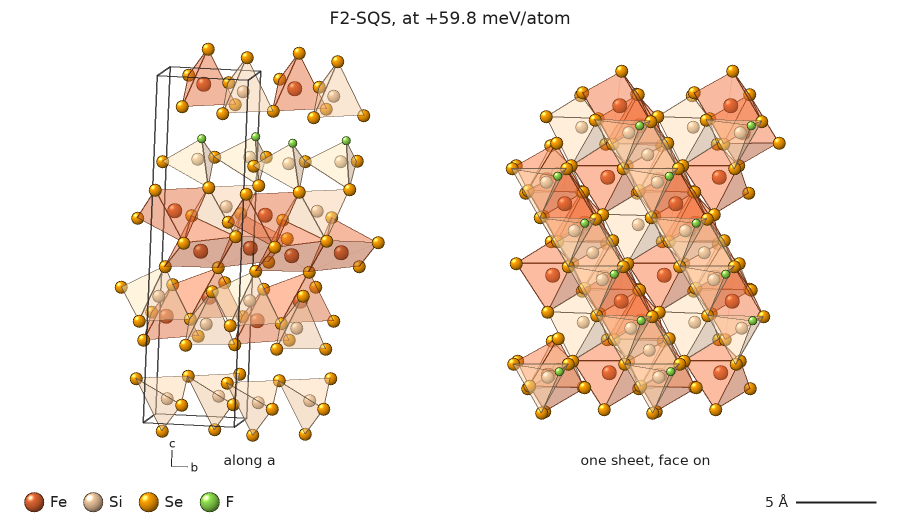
F2-SQS, at +59.8 meV/atom, seen along a (left) and as one sheet, face on (right), with its conventional cell outlined. Polyhedra are drawn round Fe and Si.

## Framework F3

Framework F3 was taken from state S22. In its cell of 60 atoms, Si and Fe share sites, which gives 293930 arrangements. With the shared sites taken as alike it has space group Cm, and 3 symmetry operations map the cell on itself. 617 distinct ones were relaxed. A lattice cluster expansion proposed most of them, by importance sampling, but every energy is the potential's own. In 22 the atoms left the framework as they relaxed.

At 300 K, kT = 0.02585 eV. For F3, the 10 largest terms g exp(−ΔE/kT), with ΔE in eV for the cell of 60 atoms above its lowest ordering, and g the number of arrangements that an ordering stands for:
1 × exp(−0.0000/0.02585) = 1
3 × exp(−0.3472/0.02585) = 4.406e-06
3 × exp(−0.3491/0.02585) = 4.1e-06
3 × exp(−0.5302/0.02585) = 3.722e-09
3.137 × exp(−0.5836/0.02585) = 4.934e-10
3 × exp(−0.6707/0.02585) = 1.619e-11
1.518 × exp(−0.6674/0.02585) = 9.307e-12
3 × exp(−0.7772/0.02585) = 2.631e-13
3 × exp(−0.7879/0.02585) = 1.744e-13
3 × exp(−0.8267/0.02585) = 3.877e-14
The other 607 orderings add 9.548e-15.
Z = 1, so F = −kT ln Z = 0.0000 eV for the cell, or 0.00 meV/atom. The mean ΔE is 0.0000 eV, so S = ln Z + ⟨ΔE⟩/kT = 0.000 + 0.000 = 0.000 k for the cell, against ln 293930 = 12.591 k for a random arrangement.

At 900 K, kT = 0.07756 eV. For F3, the 10 largest terms g exp(−ΔE/kT), with ΔE in eV for the cell of 60 atoms above its lowest ordering, and g the number of arrangements that an ordering stands for:
1 × exp(−0.0000/0.07756) = 1
3 × exp(−0.3472/0.07756) = 0.0341
3 × exp(−0.3491/0.07756) = 0.03329
3 × exp(−0.5302/0.07756) = 0.003224
3.137 × exp(−0.5836/0.07756) = 0.001693
3 × exp(−0.6707/0.07756) = 0.0005262
1.518 × exp(−0.6674/0.07756) = 0.0002779
3 × exp(−0.7772/0.07756) = 0.0001333
3 × exp(−0.7879/0.07756) = 0.0001162
3 × exp(−0.8267/0.07756) = 7.04e-05
The other 607 orderings add 0.0002078.
Z = 1.074, so F = −kT ln Z = -0.0055 eV for the cell, or -0.09 meV/atom. The mean ΔE is 0.0253 eV, so S = ln Z + ⟨ΔE⟩/kT = 0.071 + 0.326 = 0.397 k for the cell, against ln 293930 = 12.591 k for a random arrangement.

For F3 against temperature: the mean energy and the free energy of the arrangements (meV/atom above the lowest state, without vibrations), their entropy and heat capacity (k per atom), the lowest ordering's share, and the Warren–Cowley parameters of nearest shared sites (Si-Fe), which are negative where unlike neighbours are commoner than by chance. Where the atoms' sizes differ much, that shell can miss the longer bonds, and since the parameters are normalised by the overall composition they can then pass their usual bounds. An ordering's symmetry copies count as arrangements here. A random arrangement's entropy is 0.210 k per atom.
100 K: E +11.4, F +11.4, S 0.000, C 0.000, lowest 100%, α 0.15
200 K: E +11.4, F +11.4, S 0.000, C 0.000, lowest 100%, α 0.15
300 K: E +11.4, F +11.4, S 0.000, C 0.000, lowest 100%, α 0.15
450 K: E +11.5, F +11.4, S 0.000, C 0.001, lowest 100%, α 0.15
600 K: E +11.5, F +11.4, S 0.001, C 0.006, lowest 99%, α 0.15
750 K: E +11.6, F +11.4, S 0.003, C 0.014, lowest 97%, α 0.15
900 K: E +11.9, F +11.4, S 0.007, C 0.025, lowest 93%, α 0.15
1050 K: E +12.3, F +11.2, S 0.011, C 0.036, lowest 87%, α 0.14
1200 K: E +12.8, F +11.1, S 0.017, C 0.045, lowest 80%, α 0.13; 1.1% rests on samples worth 2 independent ones
1500 K: E +14.2, F +10.5, S 0.029, C 0.061, lowest 64%, α 0.11; 3.1% rests on samples worth 2 independent ones
1800 K: E +15.9, F +9.6, S 0.041, C 0.076, lowest 49%, α 0.09; 6.0% rests on samples worth 3 independent ones

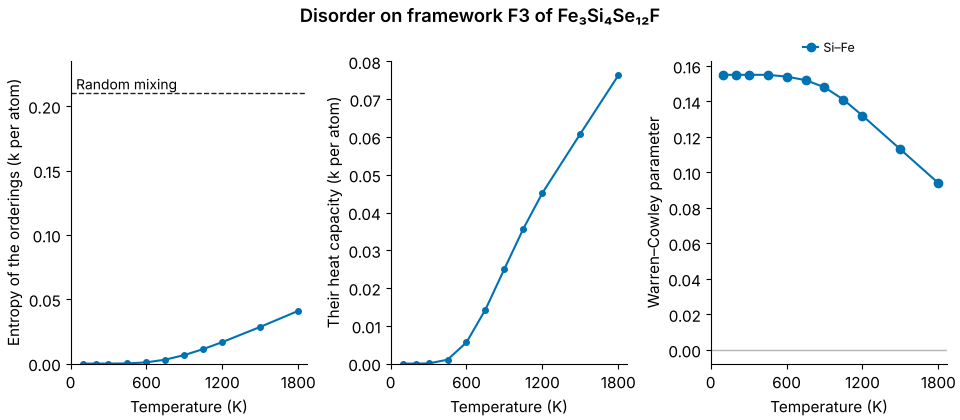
The orderings of framework F3 in equilibrium, without vibrations. Their entropy is 0.000 k per atom at 300 K and 0.007 at 900 K, against 0.210 for random mixing. A negative Warren–Cowley parameter means that unlike neighbours are commoner than by chance.

The lowest ordering of F3:
P1; a 3.507, b 12.057, c 12.701, α 64.4, β 82.1, γ 90.0
Fe 0.109 0.735 0.292
Fe 0.161 0.273 0.188
Fe 0.620 0.941 0.270
Si 0.868 0.098 0.776
Si 0.573 0.453 0.365
Si 0.897 0.889 0.719
Si 0.777 0.455 0.956
Se 0.808 0.892 0.898
Se 0.542 0.741 0.425
Se 0.010 0.436 0.490
Se 0.731 0.251 0.048
Se 0.651 0.642 0.207
Se 0.411 0.784 0.690
Se 0.091 0.041 0.329
Se 0.354 0.204 0.805
Se 0.187 0.940 0.136
Se 0.246 0.535 0.018
Se 0.956 0.093 0.598
Se 0.593 0.289 0.325
F 0.846 0.506 0.817
Fe has 5 or 6 Se at 2.35–2.94 Å; Si has 4 Se/F at 1.58–2.30 Å.
Volume 23.93 Å³/atom. Energy +11.4 meV/atom.

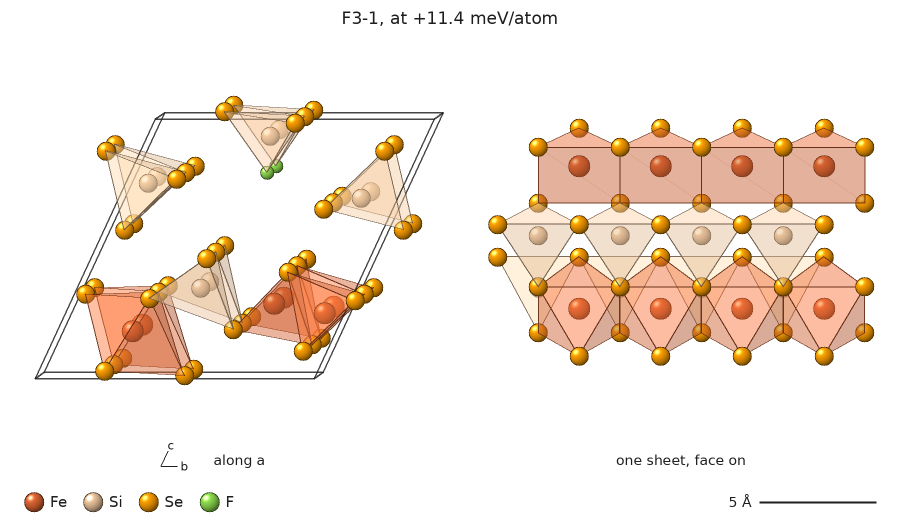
F3-1, at +11.4 meV/atom, seen along a (left) and as one sheet, face on (right), with its conventional cell outlined. Polyhedra are drawn round Fe and Si.

The special quasirandom structure of F3, relaxed:
P1; a 10.524, b 12.333, c 12.752, α 114.1, β 97.9, γ 106.4
Fe 0.595 0.814 0.354
Fe 0.070 0.606 0.724
Fe 0.715 0.230 0.254
Fe 0.019 0.372 0.925
Fe 0.804 0.015 0.299
Fe 0.026 0.230 0.251
Fe 0.938 0.481 0.162
Fe 0.748 0.611 0.721
Fe 0.706 0.372 0.926
Si 0.479 0.015 0.304
Si 0.848 0.891 0.779
Si 0.271 0.460 0.197
Si 0.174 0.885 0.780
Si 0.604 0.460 0.198
Si 0.916 0.821 0.360
Si 0.408 0.608 0.722
Si 0.383 0.409 0.967
Si 0.136 0.018 0.290
Si 0.510 0.885 0.776
Si 0.256 0.817 0.363
Si 0.377 0.233 0.277
Se 0.160 0.803 0.910
Se 0.711 0.166 0.409
Se 0.477 0.944 0.473
Se 0.363 0.297 0.072
Se 0.566 0.860 0.191
Se 0.852 0.462 0.687
Se 0.267 0.384 0.349
Se 0.725 0.021 0.801
Se 0.468 0.084 0.152
Se 0.263 0.533 0.039
Se 0.766 0.714 0.597
Se 0.503 0.598 0.315
Se 0.499 0.796 0.901
Se 0.038 0.163 0.404
Se 0.827 0.957 0.476
Se 0.703 0.310 0.097
Se 0.900 0.852 0.195
Se 0.199 0.473 0.698
Se 0.610 0.386 0.352
Se 0.063 0.026 0.803
Se 0.799 0.072 0.140
Se 0.608 0.534 0.039
Se 0.077 0.707 0.599
Se 0.843 0.613 0.321
Se 0.851 0.807 0.908
Se 0.373 0.165 0.422
Se 0.141 0.926 0.478
Se 0.039 0.309 0.096
Se 0.233 0.852 0.199
Se 0.525 0.476 0.701
Se 0.940 0.377 0.369
Se 0.390 0.017 0.800
Se 0.140 0.083 0.143
Se 0.933 0.542 0.006
Se 0.421 0.701 0.598
Se 0.174 0.610 0.323
F 0.973 0.237 0.781
F 0.329 0.317 0.829
F 0.612 0.237 0.783
Fe has 4 to 6 Se/F at 1.78–2.64 Å; Si has 4 to 6 Se/F at 1.57–2.64 Å.
Volume 23.12 Å³/atom. Energy +113.8 meV/atom.

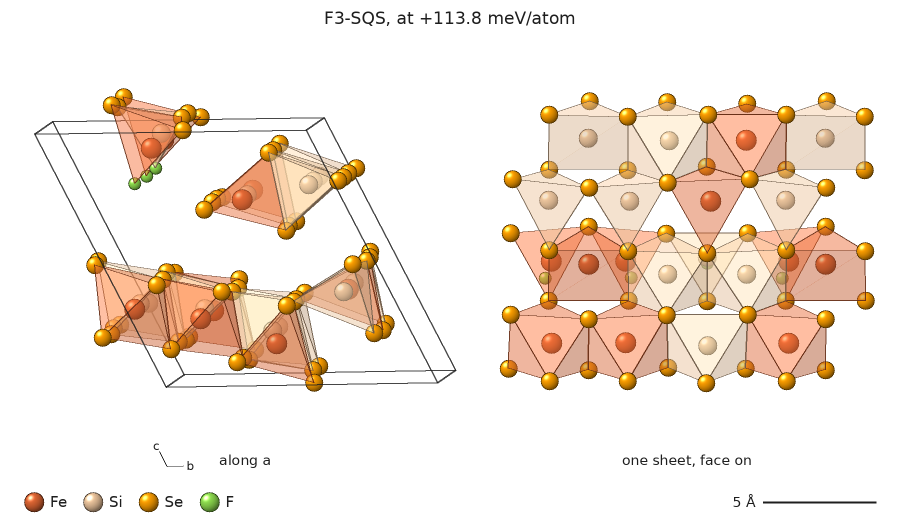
F3-SQS, at +113.8 meV/atom, seen along a (left) and as one sheet, face on (right), with its conventional cell outlined. Polyhedra are drawn round Fe and Si.

## Competing phases

86 phases of these elements were relaxed in the same potential. They are known or predicted structures, some with an element swapped. The lowest mixture of them with the composition Fe3Si4Se12F, by shares of the atoms, with formation energies in eV per atom:
0.2250 of FeSe2 (Pnnm), -0.4240
0.0625 of SiF4 (I-43m), -3.3984
0.4500 of SiSe2 (P21/c), -0.5274
0.2625 of Fe2SiSe4 (Pnma), -0.4424
The mixture's formation energy is -0.6612 and that of the lowest state of Fe3Si4Se12F is -0.5742 eV per atom, so the crystal lies 87.1 meV/atom above the mixture at 0 K, without zero-point energy. At 0 K in this potential, Fe3Si4Se12F is unstable against decomposition into FeSe2, SiF4, SiSe2 and Fe2SiSe4. A competing phase that the list lacks would raise that height.

Other phases, with the space group that each started in, its formation energy in eV per atom and its height in meV per atom above that mixture's plane:
FeSe2 (Pa-3) -0.420, +4
FeSi (P213) -0.390, +8
SiSe2 (Ibam) -0.516, +12
SiSe2 (I4/mcm) -0.502, +26
FeSi (Pm-3m) -0.363, +35
FeSi2Se4 (C2/m) -0.437, +50
Fe5Si3 (Cmmm) -0.307, +52
Fe2Si (P-3m1) -0.286, +60
Fe5Si3 (P63/mcm) -0.288, +71
Fe11Si5 (Pm-3m) -0.262, +78
Fe3Si (Fm-3m) -0.241, +79
Fe3Se4 (C2/m) -0.319, +79
FeSe (P4/nmm) -0.298, +81
Fe3Se4 (R-3) -0.316, +82
Fe4Si3 (Pnma) -0.287, +89
Fe9Se8 (Fm-3m) -0.278, +92
FeSiF6 (P-1) -3.086, +96
Fe3Se4 (Fd-3m) -0.300, +98
Fe9Se8 (P4mm) -0.269, +102
FeSi2 (Cmce) -0.333, +117
Fe2Si3 (Pbcn) -0.311, +117
Fe3Si (Pm-3m) -0.194, +126
Fe2Si (P4/mmm) -0.220, +126
Fe13Si3 (Pm-3m) -0.170, +131
Fe25Si9 (P-3) -0.194, +131
Fe2Si (Pnma) -0.213, +133
Fe5Si (P-3m1) -0.157, +138
Fe31Si12 (P321) -0.190, +139
Fe3Si (P63/mmc) -0.179, +142
Fe3Se8 (R-3) -0.293, +147
Fe6Si (R-3m) -0.136, +151
Fe13Si2 (C2/m) -0.128, +156
Fe7Si (I4/mmm) -0.117, +164
FeSi2 (P4/mmm) -0.283, +166
Fe13Si2 (P-1) -0.116, +168
Fe8Si (C2/m) -0.107, +170
Fe2Si (I4/mmm) -0.173, +173
Fe10Si (C2/m) -0.090, +181
Fe11Si (Cmmm) -0.081, +187
Fe13Si (P2/m) -0.072, +192
Fe14Si (C2/m) -0.067, +196
Fe15Si (Pm-3m) -0.059, +203
Fe17Si (C2/m) -0.055, +205
Fe (Im-3m) 0.000, +242
Fe (I4/mmm) 0.000, +243
Fe (Fmmm) 0.000, +243
FeF2 (P42/mnm) -2.468, +353
FeF2 (Pbcn) -2.443, +377
Fe (Fm-3m) 0.152, +395
FeF2 (P4/nbm) -2.383, +438
Se (P3221) 0.000, +515
Se (P3121) 0.000, +515
Se (P21/c) 0.020, +534
Se (P21/c) 0.020, +535
Si (Fd-3m) 0.000, +553
Si (P63/mmc) 0.014, +567
FeF3 (R-3c) -2.567, +576
FeF3 (P321) -2.556, +587
FeF3 (Fd-3m) -2.540, +603
Si (P63/mmc) 0.103, +656
FeSe2F2 (P4/mbm) -1.192, +706
Fe2F7 (P21) -2.195, +1056
Fe2F7 (C2/c) -2.108, +1142
Fe2F7 (P21/c) -2.103, +1147
SeF (P1) -1.025, +1287
FeF4 (I41/a) -1.921, +1415
FeF4 (P21/c) -1.920, +1416
SeF4 (P212121) -1.703, +1688
SeF4 (P212121) -1.702, +1689
SeF6 (Pnma) -1.689, +1908
SeF6 (R-3) -1.688, +1908
SeF6 (C2/m) -1.688, +1908
FeF6 (C2/c) -1.316, +2241
FeF6 (Pnma) -1.158, +2399
Fe2F13 (P-1) -1.147, +2447
F2 (C2/c) 0.000, +4110
F2 (Cmce) 0.001, +4110
F2 (C2/m) 0.002, +4112

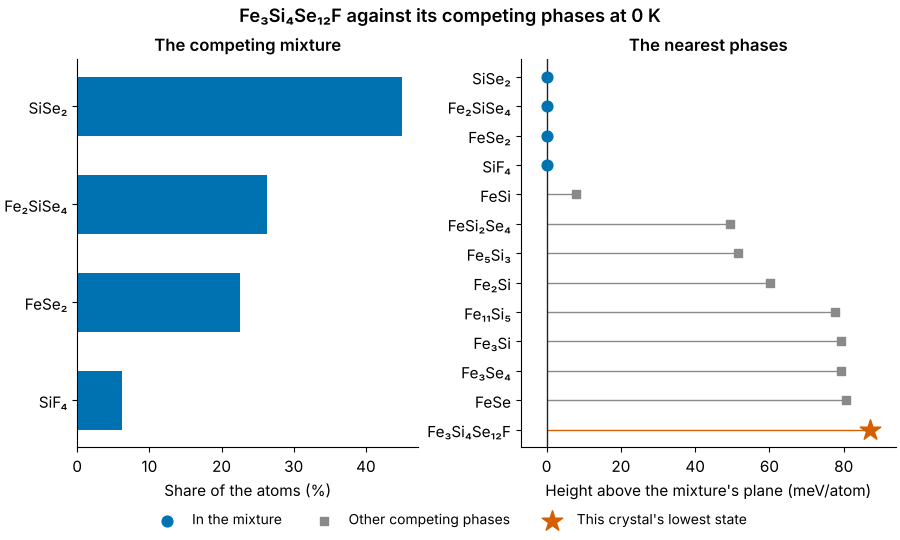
At 0 K the lowest state of Fe3Si4Se12F lies 87.1 meV/atom above the lowest mixture of the competing phases that were tried, which by shares of the atoms is 45% SiSe2, 26% Fe2SiSe4, 22% FeSe2 and 6.2% SiF4. On the right, the lowest form of each nearby phase is set against a plane through the mixture's energies.

## The polymorphs against temperature

A polymorph is one ordered structure, or one framework with all its orderings, and states of nearly the same structure count as one. Its free energy is its static energy, with the free energy of its own orderings if it has any, plus harmonic vibrations, which for a framework are interpolated between those of up to three orderings. The symmetry copies of a framework's lowest ordering don't count as entropy in it. Polymorphs don't mix: at each temperature the crystal takes the one of lowest free energy. The harmonic estimate flatters floppy frameworks, above all when hot, and knows nothing of melting. Orderings are worked out for only a few frameworks at most, so any other polymorph has no entropy of mixing, and its free energy is an upper bound.

The polymorphs in order of free energy at 300 K, with the space group (at a tolerance of its own, so it can differ from the other tables') and the volume in Å³/atom of the lowest state, and the energy in meV per atom above the products: static, and then the free energy at 100, 300, 600 and 900 K:
S1, P1, 23.38: +87.1; +82.1, +78.7, +74.2, +70.4 (orderings of one framework, which takes in F1)
S3, P1, 23.52: +88.5; +83.4, +79.9, +75.2, +71.1 (orderings of one framework, which takes in F2)
S2, Pm, 23.51: +88.2; +83.4, +80.2, +75.9, +72.3
S4, P1, 23.60: +89.3; +84.5, +81.3, +77.2, +73.8
S18, P1, 24.14: +97.2; +92.2, +88.7, +83.9, +79.8
S21, Cm, 23.89: +98.1; +93.1, +89.3, +84.4, +80.1
S28, P1, 24.29: +99.2; +93.5, +89.8, +84.7, +80.0
F3, Cm, 23.93: +98.5; +93.3, +89.9, +85.2, +81.1 (orderings of one framework)
S24, P1, 23.45: +98.7; +93.7, +90.2, +85.7, +81.7
S29, P1, 23.90: +99.3; +94.1, +90.2, +85.0, +80.5
S40, P1, 24.05: +100.4; +94.9, +90.7, +84.9, +79.8
S34, Cm, 23.78: +100.0; +94.9, +91.1, +86.1, +81.7
S43, P1, 24.16: +100.6; +95.1, +91.2, +85.7, +80.8
S25, Cm, 23.57: +98.7; +94.2, +91.4, +87.8, +84.8
S76, P1, 24.18: +102.2; +96.6, +91.8, +85.3, +79.3
S73, P1, 24.14: +102.0; +96.5, +92.0, +85.8, +80.2
S80, P1, 24.13: +102.4; +96.9, +92.3, +86.1, +80.5
S106, P1, 25.22: +103.7; +97.8, +93.9, +88.3, +83.2
S145, P1, 23.41: +105.1; +99.8, +96.6, +92.1, +88.2
S304, P1, 24.62: +110.1; +105.5, +102.7, +99.1, +96.2

Would Fe3Si4Se12F split into other compounds? At each temperature in K, its lowest polymorph, that polymorph's free energy in meV per atom above the products', so that it splits where this is positive, and the reaction:
0 (static): S1, +87.1; 4 Fe3Si4Se12F → 6 FeSe2 + SiF4 + 12 SiSe2 + 3 Fe2SiSe4
100: S1, +82.1; 4 Fe3Si4Se12F → 3 Fe2SiSe4 + 6 FeSe2 + SiF4 + 12 SiSe2
200: S1, +79.9; 4 Fe3Si4Se12F → 3 Fe2SiSe4 + 6 FeSe2 + 12 SiSe2 + SiF4 (gas)
300: S1, +78.7; 4 Fe3Si4Se12F → 3 Fe2SiSe4 + 6 FeSe2 + 12 SiSe2 + SiF4 (gas)
450: S1, +76.6; 4 Fe3Si4Se12F → 3 Fe2SiSe4 + 6 FeSe2 + 12 SiSe2 + SiF4 (gas)
600: S1, +74.2; 4 Fe3Si4Se12F → 3 Fe2SiSe4 + 6 FeSe2 + 12 SiSe2 + SiF4 (gas)
750: S1, +71.8; 4 Fe3Si4Se12F → 3 Fe2SiSe4 + 6 FeSe2 + 12 SiSe2 + SiF4 (gas)
900: S1, +70.4; 4 Fe3Si4Se12F → 3 Fe2SiSe4 + 6 FeSe2 + 12 SiSe2 + SiF4 (gas)

In this potential, at 100 K Fe3Si4Se12F is unstable, and would split into Fe2SiSe4, FeSe2, SiF4 and SiSe2; at 200, 300, 450, 600, 750 and 900 K it is unstable, and would split into Fe2SiSe4, FeSe2, SiSe2 and SiF4 gas. The products are the lowest mixture of the competing phases at each temperature, as ordered harmonic solids or ideal gases at 1 bar. There are no liquids, so a temperature at which a gas appears is rough. They form no solid solutions, which flatters a hot crystal. Nothing here says how fast it would split. Among the products at 0 K, SiSe2 and Fe2SiSe4 came from a known structure with an element swapped.

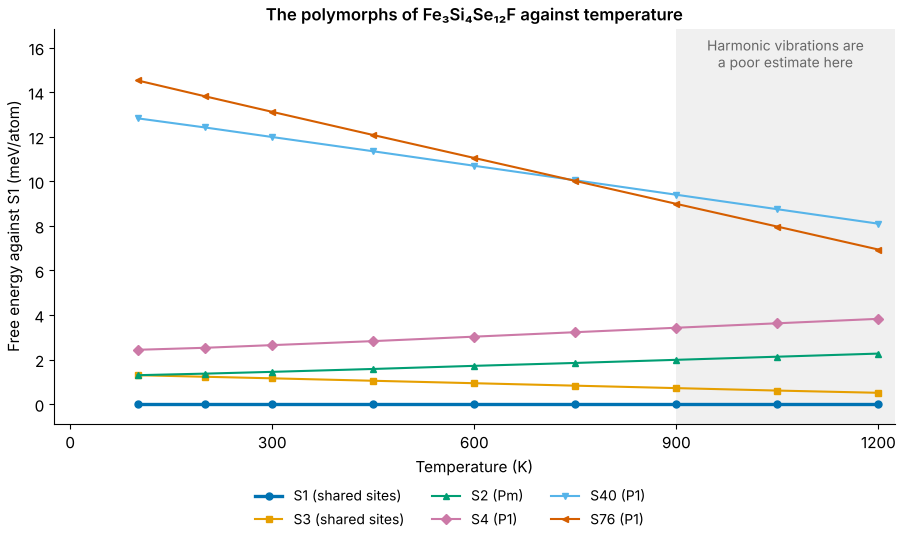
The free energies of the 6 polymorphs that come nearest to the lowest at some temperature up to 900 K, each with harmonic vibrations and any orderings of its own. The lowest is S1 from 100 to 900 K. The next is S3 at 300 K, 1.2 meV/atom higher, and S3 at 900 K, 0.7 meV/atom higher.

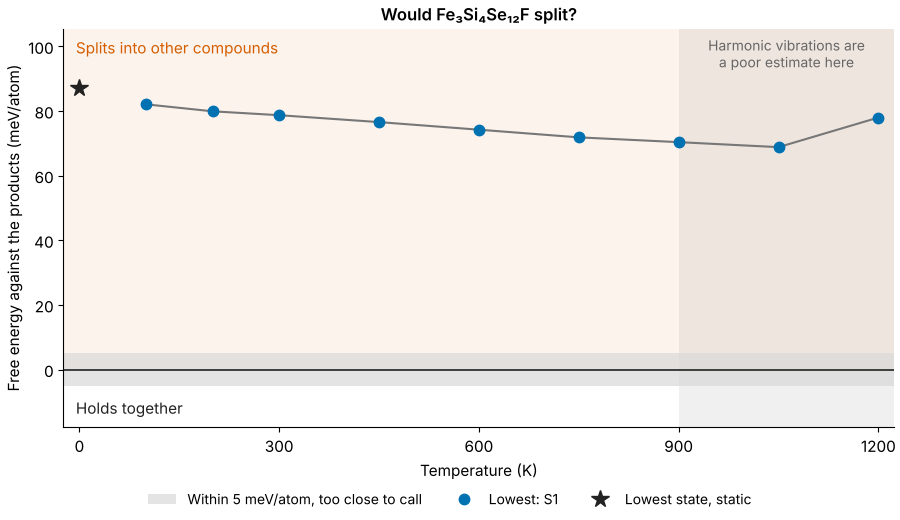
The free energy of the lowest polymorph against the lowest products at each temperature, in the learned potential with harmonic vibrations on both sides. It lies at +78.7 meV/atom at 300 K and +70.4 at 900 K. The products are Fe2SiSe4, FeSe2, SiSe2 and SiF4 gas at 300 K, and the same at 900 K. By 1200 K they are Fe2SiSe4, SiSe2, Se2 gas and SiF4 gas. They form no solid solutions, and nothing is allowed to melt.
